# Thermoelectric transport: Lu3B8Sb5O24, polymorph S11

The bands are VASP's, in r²SCAN, with a Hubbard U where the polymorph has one.

The nominal charges in Lu3B8Sb5O24 are Lu +3, B +3, Sb +3 and O -2.

## Thermoelectric transport in Lu3B8Sb5O24 (S11)

The values are those of state S11, which stands for the polymorph. The bands, and any rates of scattering, are those of the calculation of the carriers.

### From the bands alone

The Seebeck coefficient S is the mean entropy that a carrier takes with it, over its charge. It depends on how the time between collisions changes with energy, and not on its size, so with few carriers, all of one kind, the bands nearly settle it. Rigid bands are filled to each doping. Two simple models show how much it hangs on the scattering: one time for all carriers, and a rate in proportion to the density of states, as sound waves give. σ/τ is the conductivity for each second of that one time. A mean S is tr(σS)/tr σ, in which each direction counts by its conductivity, so off-diagonal terms can put it outside the three entries shown. The second model's rate can turn the sign of S, which is that model's doing and no prediction. Where heat excites about as many carriers as the doping gives, electrons and holes cancel in S, which then hangs on the gap and on the ratio of their times.

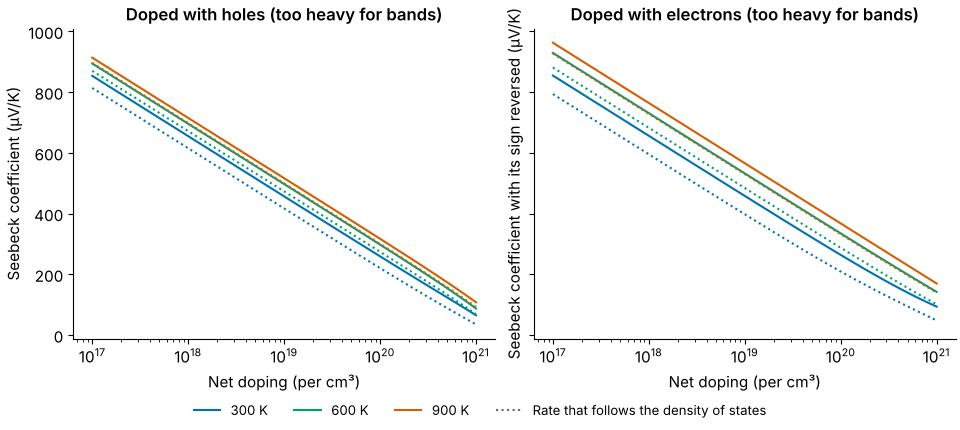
The Seebeck coefficient of Lu3B8Sb5O24 (S11) from its bands alone, for grains side by side. Solid lines give every carrier the same time between collisions, and dotted ones a rate of scattering in proportion to the density of states. Where the carriers are too heavy for bands, the values are only formal.

With holes, which are too heavy for band transport, so that these are formal values, BoltzTraP2's sums give the following, with S in μV/K:

| T (K) | Net doping per cm³ | Fermi level into the band (eV) | S xx | S yy | S zz | Mean S | Mean S in the second model | σ/τ (S/(m s)) |
| --- | --- | --- | --- | --- | --- | --- | --- | --- |
| 300 | 10¹⁷ | −0.206 | +858 | +853 | +872 | +854 | +814 | 7.15×10¹⁴ |
| 300 | 3×10¹⁷ | −0.177 | +763 | +759 | +777 | +759 | +719 | 2.15×10¹⁵ |
| 300 | 10¹⁸ | −0.146 | +660 | +655 | +673 | +655 | +615 | 7.15×10¹⁵ |
| 300 | 3×10¹⁸ | −0.118 | +565 | +560 | +579 | +561 | +521 | 2.14×10¹⁶ |
| 300 | 10¹⁹ | −0.086 | +461 | +456 | +475 | +457 | +417 | 7.13×10¹⁶ |
| 300 | 3×10¹⁹ | −0.057 | +367 | +362 | +380 | +362 | +323 | 2.12×10¹⁷ |
| 300 | 10²⁰ | −0.024 | +264 | +259 | +276 | +259 | +221 | 6.89×10¹⁷ |
| 300 | 3×10²⁰ | +0.011 | +171 | +166 | +181 | +166 | +130 | 1.92×10¹⁸ |
| 300 | 10²¹ | +0.063 | +68 | +66 | +73 | +65 | +35 | 4.82×10¹⁸ |
| 600 | 10¹⁷ | −0.463 | +896 | +896 | +903 | +894 | +870 | 4.29×10¹⁴ |
| 600 | 3×10¹⁷ | −0.406 | +801 | +801 | +809 | +800 | +776 | 1.29×10¹⁵ |
| 600 | 10¹⁸ | −0.344 | +698 | +697 | +705 | +696 | +672 | 4.29×10¹⁵ |
| 600 | 3×10¹⁸ | −0.287 | +603 | +603 | +610 | +601 | +577 | 1.29×10¹⁶ |
| 600 | 10¹⁹ | −0.224 | +499 | +499 | +506 | +497 | +473 | 4.28×10¹⁶ |
| 600 | 3×10¹⁹ | −0.167 | +404 | +404 | +411 | +402 | +379 | 1.28×10¹⁷ |
| 600 | 10²⁰ | −0.103 | +300 | +300 | +307 | +298 | +274 | 4.16×10¹⁷ |
| 600 | 3×10²⁰ | −0.041 | +202 | +203 | +209 | +201 | +179 | 1.17×10¹⁸ |
| 600 | 10²¹ | +0.039 | +88 | +91 | +94 | +88 | +69 | 3.05×10¹⁸ |
| 900 | 10¹⁷ | −0.734 | +913 | +919 | +922 | +914 | +896 | 2.88×10¹⁴ |
| 900 | 3×10¹⁷ | −0.649 | +818 | +825 | +827 | +819 | +802 | 8.64×10¹⁴ |
| 900 | 10¹⁸ | −0.555 | +714 | +721 | +723 | +715 | +698 | 2.88×10¹⁵ |
| 900 | 3×10¹⁸ | −0.470 | +619 | +626 | +628 | +620 | +603 | 8.63×10¹⁵ |
| 900 | 10¹⁹ | −0.376 | +516 | +522 | +525 | +517 | +500 | 2.87×10¹⁶ |
| 900 | 3×10¹⁹ | −0.291 | +421 | +427 | +430 | +422 | +405 | 8.57×10¹⁶ |
| 900 | 10²⁰ | −0.196 | +316 | +323 | +325 | +317 | +300 | 2.80×10¹⁷ |
| 900 | 3×10²⁰ | −0.105 | +219 | +227 | +228 | +220 | +204 | 7.92×10¹⁷ |
| 900 | 10²¹ | +0.006 | +105 | +117 | +117 | +108 | +93 | 2.13×10¹⁸ |

With four different tenths of the k-points left out of the fit, the mean S at 300 K and 10¹⁹ holes per cm³ is +456.3, +456.8, +456.7 and +456.9.

With electrons, which are too heavy for band transport, so that these are formal values, BoltzTraP2's sums give the following, with S in μV/K:

| T (K) | Net doping per cm³ | Fermi level into the band (eV) | S xx | S yy | S zz | Mean S | Mean S in the second model | σ/τ (S/(m s)) |
| --- | --- | --- | --- | --- | --- | --- | --- | --- |
| 300 | 10¹⁷ | −0.193 | −826 | −860 | −860 | −855 | −794 | 8.65×10¹⁴ |
| 300 | 3×10¹⁷ | −0.164 | −732 | −766 | −765 | −760 | −699 | 2.59×10¹⁵ |
| 300 | 10¹⁸ | −0.133 | −628 | −662 | −662 | −656 | −595 | 8.65×10¹⁵ |
| 300 | 3×10¹⁸ | −0.105 | −534 | −567 | −567 | −562 | −501 | 2.59×10¹⁶ |
| 300 | 10¹⁹ | −0.073 | −431 | −464 | −464 | −458 | −398 | 8.63×10¹⁶ |
| 300 | 3×10¹⁹ | −0.044 | −338 | −370 | −370 | −365 | −306 | 2.58×10¹⁷ |
| 300 | 10²⁰ | −0.010 | −241 | −269 | −270 | −264 | −209 | 8.45×10¹⁷ |
| 300 | 3×10²⁰ | +0.027 | −166 | −181 | −184 | −177 | −129 | 2.43×10¹⁸ |
| 300 | 10²¹ | +0.085 | −113 | −98 | −98 | −94 | −48 | 7.14×10¹⁸ |
| 600 | 10¹⁷ | −0.447 | −946 | −937 | −930 | −929 | −881 | 6.51×10¹⁴ |
| 600 | 3×10¹⁷ | −0.391 | −851 | −843 | −835 | −835 | −786 | 1.95×10¹⁵ |
| 600 | 10¹⁸ | −0.328 | −747 | −739 | −731 | −731 | −683 | 6.51×10¹⁵ |
| 600 | 3×10¹⁸ | −0.271 | −653 | −644 | −636 | −636 | −588 | 1.95×10¹⁶ |
| 600 | 10¹⁹ | −0.209 | −549 | −540 | −533 | −533 | −484 | 6.50×10¹⁶ |
| 600 | 3×10¹⁹ | −0.152 | −455 | −446 | −438 | −438 | −390 | 1.94×10¹⁷ |
| 600 | 10²⁰ | −0.087 | −354 | −343 | −335 | −335 | −288 | 6.40×10¹⁷ |
| 600 | 3×10²⁰ | −0.025 | −264 | −250 | −241 | −242 | −196 | 1.86×10¹⁸ |
| 600 | 10²¹ | +0.054 | −173 | −151 | −138 | −142 | −101 | 5.49×10¹⁸ |
| 900 | 10¹⁷ | −0.724 | −990 | −970 | −958 | −963 | −927 | 4.94×10¹⁴ |
| 900 | 3×10¹⁷ | −0.638 | −895 | −876 | −863 | −868 | −832 | 1.48×10¹⁵ |
| 900 | 10¹⁸ | −0.545 | −792 | −772 | −760 | −764 | −729 | 4.94×10¹⁵ |
| 900 | 3×10¹⁸ | −0.460 | −697 | −677 | −665 | −670 | −634 | 1.48×10¹⁶ |
| 900 | 10¹⁹ | −0.366 | −593 | −574 | −561 | −566 | −530 | 4.93×10¹⁶ |
| 900 | 3×10¹⁹ | −0.281 | −499 | −479 | −466 | −471 | −436 | 1.48×10¹⁷ |
| 900 | 10²⁰ | −0.186 | −396 | −375 | −363 | −368 | −332 | 4.87×10¹⁷ |
| 900 | 3×10²⁰ | −0.096 | −302 | −281 | −268 | −273 | −239 | 1.42×10¹⁸ |
| 900 | 10²¹ | +0.011 | −201 | −177 | −162 | −170 | −140 | 4.28×10¹⁸ |

With four different tenths of the k-points left out of the fit, the mean S at 300 K and 10¹⁹ electrons per cm³ is −458.6, −456.8, −458.2 and −458.3.

### Limits

The error bar on a Seebeck coefficient from the bands alone is its largest change when a tenth of the k-points is left out of the fit. That covers the sampling alone, and not the functional or the model. Spin–orbit coupling is left out of S11, though heavy elements make up much of a band edge in the run that relaxed the cell, so that side's mass is uncertain. No power factor is given for holes. The holes' conductivity mass is over 3 electron masses, so they would go only about an atomic spacing between collisions, and band transport doesn't describe them. No power factor is given for electrons. The electrons' conductivity mass is over 3 electron masses, so they would go only about an atomic spacing between collisions, and band transport doesn't describe them. The holes are so heavy that they may hop, and the Seebeck coefficient of a band then doesn't apply. The electrons are so heavy that they may hop, and the Seebeck coefficient of a band then doesn't apply. The bands are taken as rigid, and as they are at 0 K. Whether the crystal can be doped so far, or survives these temperatures, isn't decided here.
